# Ideal strength: Y2Ta2Po, polymorph S1 (part 2 of 2)

Calculated with VASP (r²SCAN+rVV10).

Y2Ta2Po is treated as an alloy, with no charges.

## Ideal strength of Y2Ta2Po, polymorph S1

Step 11:

```
point 1
DAV:  14    -0.398705638838E+03   -0.16000E-06   -0.69271E-07 30744   0.623E-03
   1 F= -.39870564E+03 E0= -.39870564E+03  d E =0.000000E+00
  in kB       5.25419    -1.74674  -102.13145     0.00000     0.00000     0.00000
  largest force 163.2 meV/Å
point 2
DAV:  12    -0.398715830316E+03    0.24950E-06   -0.27716E-06 43352   0.747E-03
   1 F= -.39871583E+03 E0= -.39871583E+03  d E =0.000000E+00
  in kB      -3.67932     0.37478  -112.39010    -0.00000     0.00000     0.00000
  largest force 83.8 meV/Å
point 3
DAV:  11    -0.398718709071E+03    0.19407E-06   -0.67103E-07 28024   0.555E-03
   1 F= -.39871871E+03 E0= -.39871871E+03  d E =0.000000E+00
  in kB      -0.74258    -0.94929  -109.80089     0.00000     0.00000     0.00000
  largest force 4.6 meV/Å
```

The last point's cell, positions and forces are:

```
  volume of cell :      310.91
      direct lattice vectors                 reciprocal lattice vectors
     3.612121999  0.000000009  0.000000000     0.276845577  0.048395407 -0.000000000
     0.000000000  0.000000000  8.331274400    -0.000000000  0.000000000  0.120029656
     1.806061025-10.331559120  0.000000000     0.000000000 -0.096790812  0.000000000

 POSITION                                       TOTAL-FORCE (eV/Angst)
 -----------------------------------------------------------------------------------
      1.80606     -8.13129      6.24846        -0.000000      0.004625      0.000000
      3.61212     -2.20027      2.08282         0.000000     -0.004625      0.000000
      3.61212     -7.21541      2.08282        -0.000000      0.001136      0.000000
      1.80606     -3.11615      6.24846         0.000000     -0.001136     -0.000000
      1.80606      0.00000      4.16564        -0.000000      0.000000     -0.000000
      1.80606      0.00000      0.00000        -0.000000      0.000000      0.000000
      3.61212     -0.68406      6.24846         0.000000     -0.003718      0.000000
      1.80606     -9.64750      2.08282        -0.000000      0.003718      0.000000
      1.80606     -4.69532      2.08282        -0.000000      0.000816     -0.000000
      3.61212     -5.63624      6.24846         0.000000     -0.000816     -0.000000
 -----------------------------------------------------------------------------------
    total drift:                               -0.000000      0.000000      0.000000
```

The table follows the longest of each kind of bond that the unstrained crystal has, which are the contacts within 1.2 times an atom's nearest distance and under 1 Å longer than the sum of the covalent radii. Together, the steps are:

| strain (%) | stress (GPa) | energy (meV/atom) | volume (Å³/atom) | space group | longest Po–Y (Å) | longest Ta–Ta (Å) | longest Ta–Y (Å) | longest Y–Y (Å) |
| --- | --- | --- | --- | --- | --- | --- | --- | --- |
| 0.00 | -0.001 | 0.00 | 26.390 | Cmcm | 3.314 | 3.009 | 3.214 | 3.811 |
| 3.00 | 3.247 | 8.16 | 26.710 | Cmcm | 3.354 | 3.100 | 3.189 | 3.875 |
| 6.09 | 6.037 | 31.42 | 27.088 | Cmcm | 3.437 | 3.193 | 3.166 | 3.941 |
| 9.27 | 8.188 | 67.48 | 27.486 | Cmcm | 3.527 | 3.288 | 3.149 | 4.009 |
| 12.55 | 9.677 | 113.35 | 27.896 | Cmcm | 3.624 | 3.387 | 3.127 | 4.078 |
| 15.93 | 10.542 | 165.93 | 28.302 | Cmcm | 3.727 | 3.489 | 3.106 | 4.148 |
| 19.41 | 11.084 | 222.97 | 28.715 | Cmcm | 3.831 | 3.593 | 3.088 | 4.223 |
| 22.99 | 11.180 | 282.51 | 29.125 | Cmcm | 3.934 | 3.701 | 3.075 | 4.304 |
| 26.68 | 11.004 | 342.41 | 29.534 | Cmcm | 4.041 | 3.812 | 3.066 | 4.390 |
| 30.48 | 11.059 | 403.07 | 30.033 | Cmcm | 4.167 | 3.927 | 3.055 | 4.470 |
| 34.39 | 11.037 | 464.92 | 30.559 | Cmcm | 4.305 | 4.044 | 3.043 | 4.551 |
| 38.42 | 10.893 | 527.37 | 31.091 | Cmcm | 4.455 | 4.166 | 3.029 | 4.632 |

In the relaxed steps the other five stresses stay within 0.026 GPa of the unstrained cell's. The first step's rise in stress over its strain is 108.3 GPa, where the elastic tensor, calculated separately, gives 117.0 for a very small one. The work of a step is the mean of stress times volume at its two ends, times its logarithmic strain, summed over the components. Up to step 7 that comes to 281.2 meV per atom, against a rise in energy of 282.5.

The highest stress is 11.18 GPa, at step 7, so the peak lies at a strain between 19.4 and 26.7%. If the curve bends downwards, no step rises by more than the one before it, so the peak is at most 2 × 11.084 − 10.542 = 11.63 GPa. The strength is then 11.18 to 11.63 GPa. At step 8 the bond that has stretched most in proportion, which need not be the longest, is Ta–Ta, from 3.01 Å at rest to 3.81. By the last relaxed step a new bond has formed, Y–Y, from 4.21 Å at rest to 3.61, so the structure is rearranging and not only stretching. A contact that was no bond at rest counts as a new one once it comes from beyond 1.25 to within 1.15 times its atom's nearest distance at rest, or from beyond 1.5 to within 1.2, if it is then under 1 Å longer than the sum of the covalent radii.

### The pull along [1 0 0]

In Cartesian axes the pull is along (1.00, 0.00, 0.00). Each step adds a strain of 3% to the last cell. At step 7 the stress fell when the relaxation started from the guess, so that run is set aside, and from that step on the listings are of runs without one.

Step 1:

```
point 1
DAV:  25    -0.403932074107E+03    0.12427E-06   -0.24656E-06 37392   0.656E-03
   1 F= -.40393207E+03 E0= -.40393207E+03  d E =0.000000E+00
  in kB     -25.47123    -0.93910    -0.29056     0.00000     0.00000     0.00000
  largest force 27.2 meV/Å
point 2
DAV:  10    -0.403932272480E+03    0.14914E-06   -0.25869E-07 23192   0.741E-03
   1 F= -.40393227E+03 E0= -.40393227E+03  d E =0.000000E+00
  in kB     -25.55145    -1.27514    -0.77457     0.00000     0.00000     0.00000
  largest force 10.3 meV/Å
point 3
DAV:   6    -0.403932292289E+03    0.34957E-07   -0.42863E-06 48440   0.131E-02
   1 F= -.40393229E+03 E0= -.40393229E+03  d E =0.000000E+00
  in kB     -25.42236    -0.87547    -1.15378     0.00000    -0.00000     0.00000
  largest force 3.6 meV/Å
```

The last point's cell, positions and forces are:

```
  volume of cell :      266.09
      direct lattice vectors                 reciprocal lattice vectors
     4.332347000 -0.000000000  0.000000000     0.230821769  0.048521709 -0.000000000
     0.000000000  0.000000000  5.960273035     0.000000000  0.000000000  0.167777549
     2.166173500-10.304665968  0.000000000    -0.000000000 -0.097043417  0.000000000

 POSITION                                       TOTAL-FORCE (eV/Angst)
 -----------------------------------------------------------------------------------
      2.16617     -8.03467      4.47020        -0.000000      0.000205      0.000000
      4.33235     -2.26999      1.49007         0.000000     -0.000205      0.000000
      4.33235     -7.08865      1.49007        -0.000000     -0.000135     -0.000000
      2.16617     -3.21602      4.47020         0.000000      0.000135     -0.000000
      2.16617      0.00000      2.98014         0.000000      0.000000      0.000000
      2.16617      0.00000      0.00000         0.000000     -0.000000      0.000000
      4.33235     -0.80071      4.47020        -0.000000     -0.003438     -0.000000
      2.16617     -9.50396      1.49007         0.000000      0.003438     -0.000000
      2.16617     -4.54938      1.49007        -0.000000     -0.003631      0.000000
      4.33235     -5.75529      4.47020         0.000000      0.003631     -0.000000
 -----------------------------------------------------------------------------------
    total drift:                               -0.000000      0.000000      0.000000
```

Step 2:

```
point 1
DAV:  27    -0.403767984521E+03    0.33504E-06   -0.95266E-07 27264   0.563E-03
   1 F= -.40376798E+03 E0= -.40376798E+03  d E =0.000000E+00
  in kB     -42.91898     0.42662    -1.03297     0.00000    -0.00000     0.00000
  largest force 37.7 meV/Å
point 2
DAV:   9    -0.403768408860E+03    0.37661E-06   -0.68281E-07 26720   0.713E-03
   1 F= -.40376841E+03 E0= -.40376841E+03  d E =0.000000E+00
  in kB     -43.84947    -0.85057    -1.01063     0.00000    -0.00000     0.00000
  largest force 4.7 meV/Å
```

The last point's cell, positions and forces are:

```
  volume of cell :      267.83
      direct lattice vectors                 reciprocal lattice vectors
     4.462317400  0.000000000  0.000000000     0.224098806  0.049107926 -0.000000000
     0.000000000  0.000000000  5.895030990    -0.000000000  0.000000000  0.169634392
     2.231158700-10.181655906  0.000000000     0.000000000 -0.098215851  0.000000000

 POSITION                                       TOTAL-FORCE (eV/Angst)
 -----------------------------------------------------------------------------------
      2.23116     -7.90003      4.42127        -0.000000      0.000580      0.000000
      4.46232     -2.28162      1.47376         0.000000     -0.000580      0.000000
      4.46232     -7.03094      1.47376        -0.000000      0.004674      0.000000
      2.23116     -3.15071      4.42127         0.000000     -0.004674      0.000000
      2.23116      0.00000      2.94752        -0.000000      0.000000     -0.000000
      2.23116      0.00000      0.00000        -0.000000      0.000000     -0.000000
      4.46232     -0.75878      4.42127        -0.000000      0.002127     -0.000000
      2.23116     -9.42288      1.47376        -0.000000     -0.002127     -0.000000
      2.23116     -4.51430      1.47376         0.000000      0.001866      0.000000
      4.46232     -5.66735      4.42127        -0.000000     -0.001866      0.000000
 -----------------------------------------------------------------------------------
    total drift:                               -0.000000      0.000000      0.000000
```

Step 3:

```
point 1
DAV:  20    -0.403512650406E+03    0.22117E-06   -0.50662E-07 24616   0.470E-03
   1 F= -.40351265E+03 E0= -.40351265E+03  d E =0.000000E+00
  in kB     -56.94330     1.74973     1.45981    -0.00000     0.00000     0.00000
  largest force 35.7 meV/Å
point 2
DAV:  12    -0.403514535828E+03   -0.86347E-07   -0.28084E-07 24176   0.562E-03
   1 F= -.40351454E+03 E0= -.40351454E+03  d E =0.000000E+00
  in kB     -59.60704    -0.90107    -1.46059    -0.00000    -0.00000     0.00000
  largest force 8.4 meV/Å
point 3
DAV:   7    -0.403514566014E+03   -0.33097E-06   -0.11388E-06 30872   0.683E-03
   1 F= -.40351457E+03 E0= -.40351457E+03  d E =0.000000E+00
  in kB     -59.59790    -1.01793    -1.03998    -0.00000    -0.00000     0.00000
  largest force 1.3 meV/Å
```

The last point's cell, positions and forces are:

```
  volume of cell :      269.37
      direct lattice vectors                 reciprocal lattice vectors
     4.596186900  0.000000011  0.000000000     0.217571657  0.049707738 -0.000000000
     0.000000000  0.000000000  5.826464490    -0.000000000  0.000000000  0.171630669
     2.298093475-10.058796258  0.000000000     0.000000000 -0.099415474  0.000000000

 POSITION                                       TOTAL-FORCE (eV/Angst)
 -----------------------------------------------------------------------------------
      2.29809     -7.76849      4.36985         0.000000     -0.000700     -0.000000
      4.59619     -2.29031      1.45662        -0.000000      0.000700     -0.000000
      4.59619     -6.96692      1.45662        -0.000000      0.000143     -0.000000
      2.29809     -3.09187      4.36985         0.000000     -0.000143     -0.000000
      2.29809      0.00000      2.91323        -0.000000     -0.000000      0.000000
      2.29809      0.00000      0.00000        -0.000000     -0.000000      0.000000
      4.59619     -0.72376      4.36985        -0.000000      0.001239      0.000000
      2.29809     -9.33504      1.45662         0.000000     -0.001239     -0.000000
      2.29809     -4.47594      1.45662         0.000000     -0.001289      0.000000
      4.59619     -5.58286      4.36985        -0.000000      0.001289      0.000000
 -----------------------------------------------------------------------------------
    total drift:                               -0.000000      0.000000      0.000000
```

Step 4:

```
point 1
DAV:  14    -0.403189776822E+03   -0.33310E-06   -0.17635E-06 35848   0.794E-03
   1 F= -.40318978E+03 E0= -.40318978E+03  d E =0.000000E+00
  in kB     -70.96144    -0.69085    -0.21628    -0.00000     0.00000     0.00000
  largest force 27.4 meV/Å
point 2
DAV:  11    -0.403190169473E+03   -0.11170E-06   -0.27457E-07 22632   0.604E-03
   1 F= -.40319017E+03 E0= -.40319017E+03  d E =0.000000E+00
  in kB     -71.74078    -0.99200    -0.90806    -0.00000     0.00000     0.00000
  largest force 8.0 meV/Å
```

The last point's cell, positions and forces are:

```
  volume of cell :      270.44
      direct lattice vectors                 reciprocal lattice vectors
     4.734072500  0.000000012  0.000000000     0.211234619  0.050319091 -0.000000000
     0.000000000  0.000000000  5.748981711    -0.000000000  0.000000000  0.173943848
     2.367036275 -9.936586671  0.000000000     0.000000000 -0.100638180  0.000000000

 POSITION                                       TOTAL-FORCE (eV/Angst)
 -----------------------------------------------------------------------------------
      2.36704     -7.63653      4.31174         0.000000     -0.002445      0.000000
      4.73407     -2.30005      1.43725        -0.000000      0.002445     -0.000000
      4.73407     -6.90166      1.43725        -0.000000      0.004651     -0.000000
      2.36704     -3.03493      4.31174         0.000000     -0.004651     -0.000000
      2.36704      0.00000      2.87449         0.000000      0.000000      0.000000
      2.36704      0.00000      0.00000         0.000000      0.000000      0.000000
      4.73407     -0.69543      4.31174         0.000000     -0.007981     -0.000000
      2.36704     -9.24116      1.43725        -0.000000      0.007981     -0.000000
      2.36704     -4.44320      1.43725        -0.000000      0.006055     -0.000000
      4.73407     -5.49339      4.31174         0.000000     -0.006055      0.000000
 -----------------------------------------------------------------------------------
    total drift:                                0.000000     -0.000000      0.000000
```

Step 5:

```
point 1
DAV:  15    -0.402821593396E+03   -0.48192E-06   -0.81961E-07 30392   0.659E-03
   1 F= -.40282159E+03 E0= -.40282159E+03  d E =0.000000E+00
  in kB     -76.92885    -2.55400    -3.18904    -0.00000     0.00000     0.00000
  largest force 68.6 meV/Å
point 2
DAV:  11    -0.402822678308E+03   -0.29371E-06   -0.32663E-07 23384   0.658E-03
   1 F= -.40282268E+03 E0= -.40282268E+03  d E =0.000000E+00
  in kB     -75.85612    -1.50910    -1.00569    -0.00000     0.00000     0.00000
  largest force 21.2 meV/Å
point 3
DAV:  11    -0.402822797126E+03    0.12376E-07   -0.20931E-07 22496   0.702E-03
   1 F= -.40282280E+03 E0= -.40282280E+03  d E =0.000000E+00
  in kB     -75.99958    -1.02428    -0.42693    -0.00000     0.00000     0.00000
  largest force 8.7 meV/Å
point 4
DAV:   9    -0.402822852886E+03   -0.16388E-06   -0.94937E-07 27768   0.773E-03
   1 F= -.40282285E+03 E0= -.40282285E+03  d E =0.000000E+00
  in kB     -76.51684    -0.79460    -0.71772    -0.00000     0.00000     0.00000
  largest force 7.1 meV/Å
```

The last point's cell, positions and forces are:

```
  volume of cell :      270.53
      direct lattice vectors                 reciprocal lattice vectors
     4.876094700  0.000000012  0.000000000     0.205082153  0.051010833 -0.000000000
     0.000000000  0.000000000  5.660159719    -0.000000000  0.000000000  0.176673460
     2.438047375 -9.801839655  0.000000000     0.000000000 -0.102021665  0.000000000

 POSITION                                       TOTAL-FORCE (eV/Angst)
 -----------------------------------------------------------------------------------
      2.43805     -7.49611      4.24512        -0.000000      0.001550     -0.000000
      4.87609     -2.30573      1.41504         0.000000     -0.001550      0.000000
      4.87609     -6.82090      1.41504         0.000000     -0.000364      0.000000
      2.43805     -2.98094      4.24512        -0.000000      0.000364     -0.000000
      2.43805      0.00000      2.83008        -0.000000     -0.000000      0.000000
      2.43805      0.00000      0.00000        -0.000000     -0.000000      0.000000
      4.87609     -0.67459      4.24512        -0.000000      0.007062      0.000000
      2.43805     -9.12725      1.41504         0.000000     -0.007062     -0.000000
      2.43805     -4.41301      1.41504        -0.000000      0.003572     -0.000000
      4.87609     -5.38883      4.24512         0.000000     -0.003572     -0.000000
 -----------------------------------------------------------------------------------
    total drift:                               -0.000000      0.000000      0.000000
```

Step 6:

```
point 1
DAV:  17    -0.402434179572E+03   -0.17466E-07   -0.16021E-06 34000   0.608E-03
   1 F= -.40243418E+03 E0= -.40243418E+03  d E =0.000000E+00
  in kB     -80.55740    -1.75948    -4.20236    -0.00000    -0.00000     0.00000
  largest force 148.2 meV/Å
point 2
DAV:  10    -0.402438581927E+03    0.29744E-06   -0.83874E-07 29520   0.696E-03
   1 F= -.40243858E+03 E0= -.40243858E+03  d E =0.000000E+00
  in kB     -79.24245    -1.99015    -1.29280    -0.00000    -0.00000     0.00000
  largest force 30.0 meV/Å
point 3
DAV:  11    -0.402439119546E+03   -0.16989E-07   -0.25255E-07 23048   0.663E-03
   1 F= -.40243912E+03 E0= -.40243912E+03  d E =0.000000E+00
  in kB     -78.52817    -1.48517    -0.47484    -0.00000     0.00000     0.00000
  largest force 8.0 meV/Å
point 4
DAV:  10    -0.402439202969E+03   -0.20305E-06   -0.23053E-07 23592   0.489E-03
   1 F= -.40243920E+03 E0= -.40243920E+03  d E =0.000000E+00
  in kB     -78.30638    -1.04443    -0.81123    -0.00000    -0.00000     0.00000
  largest force 4.7 meV/Å
```

The last point's cell, positions and forces are:

```
  volume of cell :      269.64
      direct lattice vectors                 reciprocal lattice vectors
     5.022377500  0.000000013  0.000000000     0.199108888  0.051932067 -0.000000000
     0.000000000  0.000000000  5.576275487    -0.000000000  0.000000000  0.179331169
     2.511188775 -9.627962720  0.000000000     0.000000000 -0.103864133  0.000000000

 POSITION                                       TOTAL-FORCE (eV/Angst)
 -----------------------------------------------------------------------------------
      2.51119     -7.32185      4.18221        -0.000000      0.000693      0.000000
      5.02238     -2.30611      1.39407         0.000000     -0.000693     -0.000000
      5.02238     -6.69921      1.39407         0.000000     -0.003456      0.000000
      2.51119     -2.92876      4.18221        -0.000000      0.003456      0.000000
      2.51119      0.00000      2.78814         0.000000      0.000000     -0.000000
      2.51119      0.00000      0.00000         0.000000     -0.000000      0.000000
      5.02238     -0.65635      4.18221        -0.000000      0.004707      0.000000
      2.51119     -8.97161      1.39407         0.000000     -0.004707     -0.000000
      2.51119     -4.39530      1.39407        -0.000000      0.001506     -0.000000
      5.02238     -5.23267      4.18221         0.000000     -0.001506      0.000000
 -----------------------------------------------------------------------------------
    total drift:                               -0.000000      0.000000      0.000000
```

Step 7:

```
point 1
DAV:  18    -0.401996029098E+03    0.21022E-06   -0.58084E-07 27352   0.605E-03
   1 F= -.40199603E+03 E0= -.40199603E+03  d E =0.000000E+00
  in kB     -98.10460   -19.24560   -26.17699     0.00000     0.00000     0.00000
  largest force 92.2 meV/Å
point 2
DAV:  14    -0.402073138097E+03   -0.24779E-06   -0.33019E-07 25680   0.649E-03
   1 F= -.40207314E+03 E0= -.40207314E+03  d E =0.000000E+00
  in kB     -76.03265    -3.99765    -1.08714     0.00000     0.00000     0.00000
  largest force 154.7 meV/Å
point 3
DAV:  12    -0.402095804512E+03    0.36645E-06   -0.22350E-06 38960   0.784E-03
   1 F= -.40209580E+03 E0= -.40209580E+03  d E =0.000000E+00
  in kB     -62.87742     1.74890     4.66760     0.00000    -0.00000     0.00000
  largest force 119.4 meV/Å
point 4
DAV:  12    -0.402105870115E+03    0.41297E-06   -0.33782E-07 25816   0.713E-03
   1 F= -.40210587E+03 E0= -.40210587E+03  d E =0.000000E+00
  in kB     -56.46462     2.01104     2.31592     0.00000    -0.00000     0.00000
  largest force 58.3 meV/Å
point 5
DAV:  12    -0.402107596246E+03   -0.16643E-06   -0.27652E-07 22304   0.648E-03
   1 F= -.40210760E+03 E0= -.40210760E+03  d E =0.000000E+00
  in kB     -57.64589    -1.53222    -0.49494     0.00000    -0.00000     0.00000
  largest force 18.9 meV/Å
point 6
DAV:  10    -0.402107797410E+03   -0.14154E-06   -0.35227E-07 23884   0.516E-03
   1 F= -.40210780E+03 E0= -.40210780E+03  d E =0.000000E+00
  in kB     -56.65003    -1.02637    -1.36013     0.00000    -0.00000     0.00000
  largest force 6.7 meV/Å
```

The last point's cell, positions and forces are:

```
  volume of cell :      261.49
      direct lattice vectors                 reciprocal lattice vectors
     5.173048800 -0.000000000  0.000000000     0.193309601  0.054593595 -0.000000000
     0.000000000  0.000000000  5.519348572     0.000000000  0.000000000  0.181180802
     2.586524400 -9.158583585  0.000000000    -0.000000000 -0.109187189  0.000000000

 POSITION                                       TOTAL-FORCE (eV/Angst)
 -----------------------------------------------------------------------------------
      2.58652     -6.89013      4.13951        -0.000000     -0.002143     -0.000000
      5.17305     -2.26845      1.37984         0.000000      0.002143     -0.000000
      5.17305     -6.32631      1.37984         0.000000     -0.006704     -0.000000
      2.58652     -2.83227      4.13951        -0.000000      0.006704     -0.000000
      2.58652     -0.00000      2.75967         0.000000      0.000000      0.000000
      2.58652     -0.00000      0.00000         0.000000     -0.000000     -0.000000
      5.17305     -0.66130      4.13951         0.000000      0.000034     -0.000000
      2.58652     -8.49728      1.37984         0.000000     -0.000034     -0.000000
      2.58652     -4.42578      1.37984         0.000000      0.000798      0.000000
      5.17305     -4.73280      4.13951         0.000000     -0.000798      0.000000
 -----------------------------------------------------------------------------------
    total drift:                                0.000000     -0.000000      0.000000
```

The table follows the longest of each kind of bond that the unstrained crystal has, which are the contacts within 1.2 times an atom's nearest distance and under 1 Å longer than the sum of the covalent radii. Together, the steps are:

| strain (%) | stress (GPa) | energy (meV/atom) | volume (Å³/atom) | space group | longest Po–Y (Å) | longest Ta–Ta (Å) | longest Ta–Y (Å) | longest Y–Y (Å) |
| --- | --- | --- | --- | --- | --- | --- | --- | --- |
| 0.00 | -0.001 | 0.00 | 26.390 | Cmcm | 3.314 | 3.009 | 3.214 | 3.811 |
| 3.00 | 2.440 | 6.01 | 26.609 | Cmcm | 3.338 | 2.980 | 3.244 | 3.804 |
| 6.09 | 4.283 | 22.40 | 26.783 | Cmcm | 3.363 | 2.948 | 3.271 | 3.798 |
| 9.27 | 5.859 | 47.79 | 26.937 | Cmcm | 3.389 | 2.913 | 3.300 | 3.796 |
| 12.55 | 7.073 | 80.23 | 27.044 | Cmcm | 3.413 | 2.874 | 3.328 | 3.795 |
| 15.93 | 7.551 | 116.96 | 27.053 | Cmcm | 3.427 | 2.899 | 3.356 | 3.796 |
| 19.41 | 7.730 | 155.32 | 26.964 | Cmcm | 3.408 | 2.946 | 3.387 | 3.804 |
| 22.99 | 5.561 | 188.46 | 26.149 | Cmcm | 3.368 | 3.005 | 3.377 | 3.824 |

In the relaxed steps the other five stresses stay within 0.033 GPa of the unstrained cell's. The first step's rise in stress over its strain is 81.4 GPa, where the elastic tensor, calculated separately, gives 78.7 for a very small one. The work of a step is the mean of stress times volume at its two ends, times its logarithmic strain, summed over the components. Up to step 6 that comes to 154.7 meV per atom, against a rise in energy of 155.3.

The highest stress is 7.73 GPa, at step 6, so the peak lies at a strain between 15.9 and 23.0%. If the curve bends downwards, no step rises by more than the one before it, so the peak is at most 2 × 7.551 − 7.073 = 8.03 GPa. The strength is then 7.73 to 8.03 GPa. At step 7 the bond that has stretched most in proportion, which need not be the longest, is Ta–Ta, from 2.72 Å at rest to 3.01. By the last relaxed step a new bond has formed, Ta–Ta, from 3.46 Å at rest to 3.06, so the structure is rearranging and not only stretching. A contact that was no bond at rest counts as a new one once it comes from beyond 1.25 to within 1.15 times its atom's nearest distance at rest, or from beyond 1.5 to within 1.2, if it is then under 1 Å longer than the sum of the covalent radii.

### The shear on (0 1 0) along [1 0 0]

In Cartesian axes the plane's normal is (0.00, 1.00, 0.00), and the side that it faces slides along (1.00, 0.00, 0.00). Each step adds a strain of 4% to the last cell. At step 4 the stress fell when the relaxation started from the guess, so that run is set aside, and from that step on the listings are of runs without one.

Step 1:

```
point 1
DAV:  25    -0.403932776312E+03    0.17511E-06   -0.56659E-07 28544   0.520E-03
   1 F= -.40393278E+03 E0= -.40393278E+03  d E =0.000000E+00
  in kB      -1.49364    -0.87052    -1.09400   -18.00859     0.00000     0.00000
  largest force 15.7 meV/Å
point 2
DAV:   7    -0.403932908497E+03   -0.42429E-06   -0.18858E-06 39936   0.768E-03
   1 F= -.40393291E+03 E0= -.40393291E+03  d E =0.000000E+00
  in kB      -0.87843    -0.81317    -0.93100   -17.94844     0.00000     0.00000
  largest force 2.5 meV/Å
```

The last point's cell, positions and forces are:

```
  volume of cell :      264.43
      direct lattice vectors                 reciprocal lattice vectors
     4.205672976  0.000000000  0.000000000     0.237774075  0.038353955 -0.000000000
     0.000000000  0.000000000  6.015603586    -0.000000000  0.000000000  0.166234358
     1.685914369-10.451770408  0.000000000     0.000000000 -0.095677570  0.000000000

 POSITION                                       TOTAL-FORCE (eV/Angst)
 -----------------------------------------------------------------------------------
      1.78911     -8.19107      4.51170         0.001911     -0.001594      0.000000
      4.10248     -2.26071      1.50390        -0.001911      0.001594      0.000000
      3.89522     -7.16911      1.50390        -0.001458      0.001158      0.000000
      1.99637     -3.28266      4.51170         0.001458     -0.001158      0.000000
      2.10284      0.00000      3.00780         0.000000     -0.000000     -0.000000
      2.10284      0.00000      0.00000         0.000000     -0.000000     -0.000000
      4.17718     -0.84974      4.51170         0.000402      0.001293      0.000000
      1.71441     -9.60203      1.50390        -0.000402     -0.001293     -0.000000
      1.92772     -4.58861      1.50390        -0.001350      0.000329      0.000000
      3.96387     -5.86316      4.51170         0.001350     -0.000329     -0.000000
 -----------------------------------------------------------------------------------
    total drift:                                0.000000      0.000000      0.000000
```

Step 2:

```
point 1
DAV:  27    -0.403762168435E+03    0.22955E-06   -0.11820E-07 24504   0.329E-03
   1 F= -.40376217E+03 E0= -.40376217E+03  d E =0.000000E+00
  in kB      -0.23121    -0.68358    -0.82079   -33.37134     0.00000     0.00000
  largest force 28.4 meV/Å
point 2
DAV:  10    -0.403762543791E+03    0.39885E-06   -0.34165E-07 24120   0.752E-03
   1 F= -.40376254E+03 E0= -.40376254E+03  d E =0.000000E+00
  in kB      -0.99883    -0.85837    -1.04701   -32.89717     0.00000     0.00000
  largest force 3.6 meV/Å
```

The last point's cell, positions and forces are:

```
  volume of cell :      266.41
      direct lattice vectors                 reciprocal lattice vectors
     4.206901736  0.000000000 -0.000000000     0.237704625  0.028581128 -0.000000000
     0.000000000  0.000000000  6.003857018     0.000000000  0.000000000  0.166559596
     1.268214033-10.547531211 -0.000000000     0.000000000 -0.094808916  0.000000000

 POSITION                                       TOTAL-FORCE (eV/Angst)
 -----------------------------------------------------------------------------------
      1.46072     -8.28003      4.50289         0.000206     -0.001096      0.000000
      4.01440     -2.26750      1.50096        -0.000206      0.001096      0.000000
      3.56477     -7.25899      1.50096        -0.002955      0.001357      0.000000
      1.91034     -3.28854      4.50289         0.002955     -0.001357      0.000000
      2.10345      0.00000      3.00193         0.000000      0.000000     -0.000000
      2.10345      0.00000      0.00000         0.000000      0.000000     -0.000000
      4.15441     -0.85048      4.50289         0.002512     -0.002597     -0.000000
      1.32070     -9.69705      1.50096        -0.002512      0.002597     -0.000000
      1.76969     -4.60527      1.50096        -0.001754      0.002590      0.000000
      3.70543     -5.94226      4.50289         0.001754     -0.002590      0.000000
 -----------------------------------------------------------------------------------
    total drift:                               -0.000000      0.000000      0.000000
```

Step 3:

```
point 1
DAV:  17    -0.403521891324E+03   -0.21864E-07   -0.37868E-07 26256   0.644E-03
   1 F= -.40352189E+03 E0= -.40352189E+03  d E =0.000000E+00
  in kB      -0.73158    -0.87835    -0.59403   -38.97272     0.00000     0.00000
  largest force 65.6 meV/Å
point 2
DAV:  12    -0.403524035869E+03   -0.10760E-06   -0.14751E-07 24104   0.429E-03
   1 F= -.40352404E+03 E0= -.40352404E+03  d E =0.000000E+00
  in kB      -0.89849    -0.69352    -0.99717   -36.86241     0.00000     0.00000
  largest force 12.3 meV/Å
point 3
DAV:  11    -0.403524383740E+03    0.76536E-07   -0.49449E-07 24968   0.743E-03
   1 F= -.40352438E+03 E0= -.40352438E+03  d E =0.000000E+00
  in kB      -1.01223    -0.96942    -1.07989   -35.42967     0.00000     0.00000
  largest force 3.3 meV/Å
```

The last point's cell, positions and forces are:

```
  volume of cell :      271.20
      direct lattice vectors                 reciprocal lattice vectors
     4.213810057 -0.000000000 -0.000000000     0.237314921  0.018662115 -0.000000000
     0.000000000  0.000000000  5.970361656     0.000000000  0.000000000  0.167494041
     0.847702540-10.779724555 -0.000000000     0.000000000 -0.092766749  0.000000000

 POSITION                                       TOTAL-FORCE (eV/Angst)
 -----------------------------------------------------------------------------------
      1.06805     -8.50257      4.47777        -0.000755      0.000641     -0.000000
      3.99346     -2.27715      1.49259         0.000755     -0.000641     -0.000000
      3.14786     -7.49221      1.49259        -0.001858      0.001709     -0.000000
      1.91365     -3.28751      4.47777         0.001858     -0.001709      0.000000
      2.10691      0.00000      2.98518         0.000000     -0.000000     -0.000000
      2.10691      0.00000      0.00000        -0.000000     -0.000000     -0.000000
      4.15883     -0.85498      4.47777         0.002996      0.001467      0.000000
      0.90269     -9.92474      1.49259        -0.002996     -0.001467     -0.000000
      1.70199     -4.61873      1.49259         0.002401     -0.000994      0.000000
      3.35952     -6.16100      4.47777        -0.002401      0.000994      0.000000
 -----------------------------------------------------------------------------------
    total drift:                               -0.000000      0.000000     -0.000000
```

Step 4:

```
point 1
DAV:  20    -0.403223777881E+03    0.23690E-06   -0.19302E-07 24544   0.462E-03
   1 F= -.40322378E+03 E0= -.40322378E+03  d E =0.000000E+00
  in kB       1.81687     9.88857     0.93058   -53.41565     0.00000     0.00000
  largest force 186.9 meV/Å
point 2
DAV:  12    -0.403298954013E+03    0.40597E-06   -0.17984E-06 37616   0.100E-02
   1 F= -.40329895E+03 E0= -.40329895E+03  d E =0.000000E+00
  in kB      -1.50401     1.85176    -2.33489   -37.29584     0.00000     0.00000
  largest force 104.3 meV/Å
point 3
DAV:  13    -0.403323531670E+03   -0.36668E-06   -0.88180E-07 29160   0.842E-03
   1 F= -.40332353E+03 E0= -.40332353E+03  d E =0.000000E+00
  in kB      -0.66197    -2.22619    -0.82729   -23.79874     0.00000     0.00000
  largest force 72.5 meV/Å
point 4
DAV:   9    -0.403325810847E+03   -0.29814E-06   -0.57378E-07 27312   0.589E-03
   1 F= -.40332581E+03 E0= -.40332581E+03  d E =0.000000E+00
  in kB      -1.10123    -1.35328    -0.99843   -23.69051     0.00000     0.00000
  largest force 23.6 meV/Å
point 5
DAV:   8    -0.403326123626E+03   -0.47145E-06   -0.15557E-06 36920   0.757E-03
   1 F= -.40332612E+03 E0= -.40332612E+03  d E =0.000000E+00
  in kB      -0.94673    -1.17268    -0.94369   -23.13391     0.00000     0.00000
  largest force 5.8 meV/Å
```

The last point's cell, positions and forces are:

```
  volume of cell :      277.98
      direct lattice vectors                 reciprocal lattice vectors
     4.219889262 -0.000000000  0.000000000     0.236973043  0.008928943 -0.000000000
     0.000000000  0.000000000  5.950638738     0.000000000  0.000000000  0.168049187
     0.417114394-11.070164959  0.000000000    -0.000000000 -0.090332891  0.000000000

 POSITION                                       TOTAL-FORCE (eV/Angst)
 -----------------------------------------------------------------------------------
      0.57555     -8.79194      4.46298         0.003243      0.004822     -0.000000
      4.06145     -2.27823      1.48766        -0.003243     -0.004822     -0.000000
      2.63511     -7.78648      1.48766        -0.005242     -0.000587     -0.000000
      2.00189     -3.28368      4.46298         0.005242      0.000587      0.000000
      2.10994      0.00000      2.97532         0.000000      0.000000      0.000000
      2.10994      0.00000      0.00000         0.000000     -0.000000     -0.000000
      4.18669     -0.86008      4.46298        -0.002373     -0.002305      0.000000
      0.45031    -10.21008      1.48766         0.002373      0.002305      0.000000
      1.80723     -4.60203      1.48766         0.003084     -0.001463      0.000000
      2.82978     -6.46814      4.46298        -0.003084      0.001463     -0.000000
 -----------------------------------------------------------------------------------
    total drift:                                0.000000      0.000000     -0.000000
```

The table follows the longest of each kind of bond that the unstrained crystal has, which are the contacts within 1.2 times an atom's nearest distance and under 1 Å longer than the sum of the covalent radii. Together, the steps are:

| strain (%) | stress (GPa) | energy (meV/atom) | volume (Å³/atom) | space group | longest Po–Y (Å) | longest Ta–Ta (Å) | longest Ta–Y (Å) | longest Y–Y (Å) |
| --- | --- | --- | --- | --- | --- | --- | --- | --- |
| 0.00 | 0.000 | 0.00 | 26.390 | Cmcm | 3.314 | 3.009 | 3.214 | 3.811 |
| 4.00 | 1.795 | 5.95 | 26.443 | P21/m | 3.416 | 3.008 | 3.267 | 3.811 |
| 8.01 | 3.290 | 22.99 | 26.641 | P21/m | 3.586 | 3.002 | 3.314 | 3.805 |
| 12.08 | 3.543 | 46.81 | 27.120 | P21/m | 3.990 | 2.985 | 3.310 | 3.806 |
| 16.24 | 2.313 | 66.63 | 27.798 | P21/m | 4.653 | 2.975 | 3.263 | 3.812 |

In the relaxed steps the other five stresses stay within 0.025 GPa of the unstrained cell's. The first step's rise in stress over its strain is 44.9 GPa, where the elastic tensor, calculated separately, gives 45.6 for a very small one. The work of a step is the mean of stress times volume at its two ends, times its logarithmic strain, summed over the components. Up to step 3 that comes to 45.3 meV per atom, against a rise in energy of 46.8.

The highest stress is 3.54 GPa, at step 3, so the peak lies at a strain between 8.0 and 16.2%. If the curve bends downwards, no step rises by more than the one before it, so the peak is at most 2 × 3.290 − 1.795 = 4.78 GPa. The strength is then 3.54 to 4.78 GPa. At step 4 the bond that has stretched most in proportion, which need not be the longest, is Po–Y, from 3.31 Å at rest to 4.65.

### All the loads

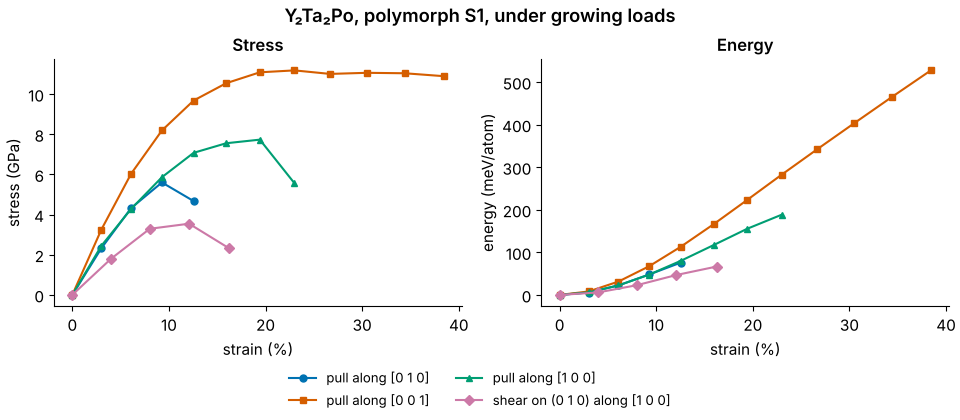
The stress (left) and the energy (right) of polymorph S1 along each load, with the other strains and the atoms relaxed at every step. A curve's peak, which lies near its highest point, is its ideal strength.

These strengths are for a perfect crystal at 0 K, with its symmetry kept, and along these loads alone. The weakest direction may be another, and vibrations and flaws would lower them all. Their ranges come from the steps' size alone, and leave out the k-mesh and the functional's error.
